# Thermoelectric transport: Ho2Re3H18, polymorph S27

The bands are VASP's, in r²SCAN, with a Hubbard U where the polymorph has one.

The nominal charges in Ho2Re3H18 are Ho +3, Re +4 and H -1.

## Thermoelectric transport in Ho2Re3H18 (S27)

The values are those of state S27, which stands for the polymorph. The bands, and any rates of scattering, are those of the calculation of the carriers.

### From the bands alone

The Seebeck coefficient S is the mean entropy that a carrier takes with it, over its charge. It depends on how the time between collisions changes with energy, and not on its size, so with few carriers, all of one kind, the bands nearly settle it. Rigid bands are filled to each doping. Two simple models show how much it hangs on the scattering: one time for all carriers, and a rate in proportion to the density of states, as sound waves give. σ/τ is the conductivity for each second of that one time. A mean S is tr(σS)/tr σ, in which each direction counts by its conductivity, so off-diagonal terms can put it outside the three entries shown. The second model's rate can turn the sign of S, which is that model's doing and no prediction. Where heat excites about as many carriers as the doping gives, electrons and holes cancel in S, which then hangs on the gap and on the ratio of their times.

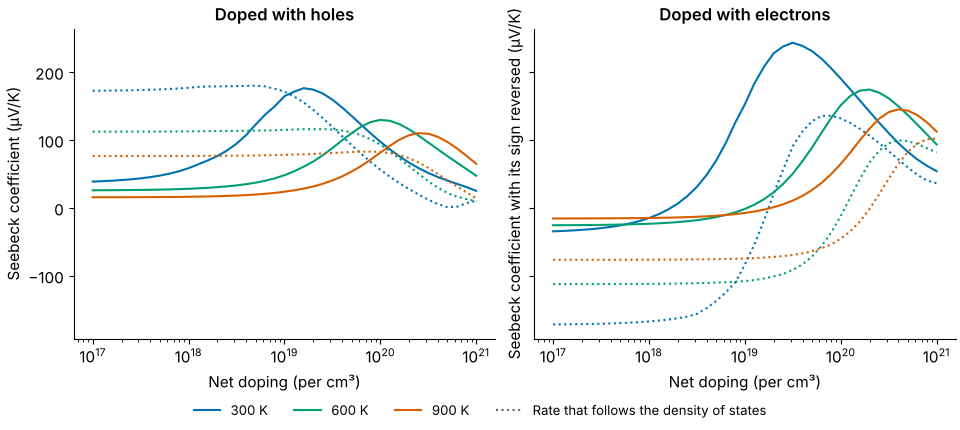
The Seebeck coefficient of Ho2Re3H18 (S27) from its bands alone, for grains side by side. Solid lines give every carrier the same time between collisions, and dotted ones a rate of scattering in proportion to the density of states.

With holes, BoltzTraP2's sums give the following, with S in μV/K:

| T (K) | Net doping per cm³ | Fermi level into the band (eV) | S xx | S yy | S zz | Mean S | Mean S in the second model | σ/τ (S/(m s)) |
| --- | --- | --- | --- | --- | --- | --- | --- | --- |
| 300 | 10¹⁷ | −0.023 | +24 | −87 | +220 | +39 | +173 | 4.37×10¹⁷ |
| 300 | 3×10¹⁷ | −0.022 | +26 | −85 | +221 | +43 | +174 | 4.38×10¹⁷ |
| 300 | 10¹⁸ | −0.021 | +32 | −77 | +224 | +59 | +177 | 4.42×10¹⁷ |
| 300 | 3×10¹⁸ | −0.016 | +48 | −55 | +227 | +92 | +179 | 4.73×10¹⁷ |
| 300 | 10¹⁹ | 0.000 | +105 | +37 | +218 | +165 | +171 | 6.42×10¹⁷ |
| 300 | 3×10¹⁹ | +0.032 | +150 | +137 | +162 | +162 | +122 | 1.40×10¹⁸ |
| 300 | 10²⁰ | +0.093 | +103 | +103 | +87 | +98 | +56 | 4.18×10¹⁸ |
| 300 | 3×10²⁰ | +0.187 | +61 | +61 | +34 | +53 | +14 | 1.06×10¹⁹ |
| 300 | 10²¹ | +0.346 | +35 | +32 | −20 | +25 | +11 | 2.41×10¹⁹ |
| 600 | 10¹⁷ | −0.001 | +24 | −79 | +164 | +26 | +112 | 2.43×10¹⁸ |
| 600 | 3×10¹⁷ | −0.001 | +25 | −79 | +164 | +26 | +112 | 2.43×10¹⁸ |
| 600 | 10¹⁸ | −0.001 | +26 | −77 | +164 | +28 | +113 | 2.43×10¹⁸ |
| 600 | 3×10¹⁸ | +0.001 | +28 | −74 | +164 | +33 | +113 | 2.45×10¹⁸ |
| 600 | 10¹⁹ | +0.006 | +38 | −63 | +165 | +48 | +115 | 2.51×10¹⁸ |
| 600 | 3×10¹⁹ | +0.022 | +63 | −26 | +161 | +86 | +116 | 2.74×10¹⁸ |
| 600 | 10²⁰ | +0.072 | +118 | +80 | +129 | +130 | +93 | 4.31×10¹⁸ |
| 600 | 3×10²⁰ | +0.168 | +112 | +107 | +61 | +99 | +42 | 9.80×10¹⁸ |
| 600 | 10²¹ | +0.337 | +64 | +58 | −16 | +47 | +10 | 2.29×10¹⁹ |
| 900 | 10¹⁷ | +0.015 | +26 | −71 | +128 | +16 | +76 | 5.21×10¹⁸ |
| 900 | 3×10¹⁷ | +0.015 | +26 | −71 | +128 | +16 | +76 | 5.21×10¹⁸ |
| 900 | 10¹⁸ | +0.015 | +26 | −70 | +128 | +16 | +77 | 5.21×10¹⁸ |
| 900 | 3×10¹⁸ | +0.016 | +28 | −69 | +128 | +18 | +77 | 5.22×10¹⁸ |
| 900 | 10¹⁹ | +0.019 | +32 | −64 | +128 | +24 | +78 | 5.24×10¹⁸ |
| 900 | 3×10¹⁹ | +0.029 | +44 | −51 | +127 | +39 | +81 | 5.35×10¹⁸ |
| 900 | 10²⁰ | +0.061 | +79 | 0 | +119 | +82 | +82 | 6.04×10¹⁸ |
| 900 | 3×10²⁰ | +0.144 | +119 | +89 | +79 | +110 | +61 | 9.52×10¹⁸ |
| 900 | 10²¹ | +0.318 | +84 | +76 | +3 | +65 | +14 | 2.10×10¹⁹ |

With four different tenths of the k-points left out of the fit, the mean S at 300 K and 10¹⁹ holes per cm³ is +164.7, +164.7, +164.7 and +164.8.

With electrons, BoltzTraP2's sums give the following, with S in μV/K:

| T (K) | Net doping per cm³ | Fermi level into the band (eV) | S xx | S yy | S zz | Mean S | Mean S in the second model | σ/τ (S/(m s)) |
| --- | --- | --- | --- | --- | --- | --- | --- | --- |
| 300 | 10¹⁷ | −0.062 | +22 | −89 | +219 | +34 | +172 | 4.35×10¹⁷ |
| 300 | 3×10¹⁷ | −0.061 | +20 | −91 | +218 | +30 | +171 | 4.34×10¹⁷ |
| 300 | 10¹⁸ | −0.060 | +14 | −99 | +214 | +15 | +167 | 4.30×10¹⁷ |
| 300 | 3×10¹⁸ | −0.055 | −4 | −117 | +201 | −28 | +158 | 4.18×10¹⁷ |
| 300 | 10¹⁹ | −0.041 | −72 | −170 | +118 | −153 | +83 | 4.73×10¹⁷ |
| 300 | 3×10¹⁹ | −0.016 | −202 | −244 | −84 | −242 | −83 | 8.58×10¹⁷ |
| 300 | 10²⁰ | +0.021 | −202 | −213 | −140 | −190 | −132 | 2.52×10¹⁸ |
| 300 | 3×10²⁰ | +0.070 | −125 | −137 | −88 | −114 | −86 | 6.97×10¹⁸ |
| 300 | 10²¹ | +0.168 | −55 | −64 | −39 | −54 | −36 | 1.98×10¹⁹ |
| 600 | 10¹⁷ | −0.084 | +24 | −79 | +164 | +26 | +112 | 2.43×10¹⁸ |
| 600 | 3×10¹⁷ | −0.083 | +24 | −80 | +164 | +25 | +112 | 2.43×10¹⁸ |
| 600 | 10¹⁸ | −0.083 | +23 | −81 | +164 | +23 | +112 | 2.43×10¹⁸ |
| 600 | 3×10¹⁸ | −0.081 | +20 | −84 | +163 | +18 | +111 | 2.42×10¹⁸ |
| 600 | 10¹⁹ | −0.076 | +10 | −95 | +161 | +1 | +108 | 2.39×10¹⁸ |
| 600 | 3×10¹⁹ | −0.062 | −21 | −121 | +150 | −47 | +93 | 2.40×10¹⁸ |
| 600 | 10²⁰ | −0.023 | −115 | −179 | +67 | −151 | +12 | 3.09×10¹⁸ |
| 600 | 3×10²⁰ | +0.043 | −166 | −182 | −75 | −164 | −94 | 6.64×10¹⁸ |
| 600 | 10²¹ | +0.159 | −101 | −96 | −70 | −94 | −82 | 1.92×10¹⁹ |
| 900 | 10¹⁷ | −0.100 | +26 | −71 | +128 | +16 | +76 | 5.20×10¹⁸ |
| 900 | 3×10¹⁷ | −0.100 | +26 | −71 | +128 | +15 | +76 | 5.20×10¹⁸ |
| 900 | 10¹⁸ | −0.099 | +25 | −72 | +128 | +15 | +76 | 5.20×10¹⁸ |
| 900 | 3×10¹⁸ | −0.098 | +24 | −73 | +127 | +13 | +76 | 5.19×10¹⁸ |
| 900 | 10¹⁹ | −0.095 | +20 | −77 | +127 | +7 | +75 | 5.17×10¹⁸ |
| 900 | 3×10¹⁹ | −0.086 | +7 | −90 | +126 | −9 | +70 | 5.14×10¹⁸ |
| 900 | 10²⁰ | −0.057 | −39 | −124 | +111 | −65 | +45 | 5.33×10¹⁸ |
| 900 | 3×10²⁰ | +0.010 | −125 | −161 | +29 | −139 | −38 | 7.46×10¹⁸ |
| 900 | 10²¹ | +0.144 | −120 | −110 | −74 | −112 | −102 | 1.85×10¹⁹ |

With four different tenths of the k-points left out of the fit, the mean S at 300 K and 10¹⁹ electrons per cm³ is −152.6, −152.6, −152.6 and −152.8.

### Limits

The error bar on a Seebeck coefficient from the bands alone is its largest change when a tenth of the k-points is left out of the fit. That covers the sampling alone, and not the functional or the model. Along (0.15, 0.01, 0.99) the electrons' mass is over 3, so their motion that way would be by hopping, and band transport's values along it aren't to be believed. Heat excites so many carriers across this gap that a net doping of 10¹⁷ means 6.0×10¹⁸ holes or 6.0×10¹⁸ electrons per cm³ at 300 K, and the masses are for those. Spin–orbit coupling is left out of S27, though heavy elements make up much of a band edge in the run that relaxed the cell, so that side's mass is uncertain. The 4f electrons are held in the core, so their levels and moments, which may trap or scatter carriers, are left out. No power factor is given. It would need the static permittivity and the elastic constants of this cell from DFT. The bands are taken as rigid, and as they are at 0 K. Whether the crystal can be doped so far, or survives these temperatures, isn't decided here.
